# Adsorption of small molecules: Li20Zr2Ti, polymorph F1

Li20Zr2Ti is treated as an alloy, with no charges.

## Set-up

The slabs are cut from polymorph F1, in its state F1-1, as DFT relaxed it. Its indices are those of the surface energies.

The adsorption energy is E = E_both − E_slab − E_molecule, which is negative where the molecule binds. It bears on how the crystal takes to air, and on its use as a sensor or a catalyst.

The face is (001), on its best cut. It is the upper side of the (001) slab, whose other side differs and isn't searched. It is in a slab of 207 atoms whose surface cell is 9.24 by 9.25 Å at 89.8°, with one molecule in it. The sites are searched in PET-MAD, an open machine-learned potential trained on r²SCAN, with the D3 dispersion correction added. In each try the molecule is turned at random, lowered at a random place until it touches, and relaxed together with 18 of the slab's atoms. Those over 4 Å under the top are held. Water is also started split, as OH and H. A molecule counts as split if its own bonds have changed. After each try the molecule is taken away and the face relaxed again. If that lies over 0.05 eV under the clean face, the molecule has also set off a change of the face, and E_slab is the changed face's energy. A try doesn't count if it gains over 6 eV, if it only swaps an H with the slab, or if the molecule or a piece of it ends over 4.5 Å from the slab.

## The search

PET-MAD returned −570.6427 eV for the clean slab, and the following for the molecules alone.

| Molecule | Energy (eV) | Bonds (Å) |
| --- | --- | --- |
| H₂O | −15.3019 | O–H 0.96, O–H 0.96 |
| CO₂ | −24.7570 | C–O 1.16, C–O 1.16 |
| CO | −16.0395 | O–C 1.13 |
| NH₃ | −20.7768 | N–H 1.01, N–H 1.01, N–H 1.01 |

### H₂O

The contacts are the shortest distance from each of the molecule's elements to the slab, and name the molecule's atom first. The height is its mean above the face's outermost atom.

| Started | Ended | Energy (eV) | E_slab (eV) | Adsorption energy (eV) | Its bonds (Å) | Closest contacts (Å) | Height (Å) | Face's largest move (Å) | Counts |
| --- | --- | --- | --- | --- | --- | --- | --- | --- | --- |
| split | split | −589.0502 | −570.6427 | −3.106 | O–H 0.97 | O–Li 1.98, H–Li 2.00 | 0.59 | 0.33 | yes |
| split | split | −589.0477 | −570.6427 | −3.103 | O–H 0.97 | O–Li 1.99, H–Li 2.00 | 0.58 | 0.31 | yes |
| split | split | −589.0476 | −570.6427 | −3.103 | O–H 0.97 | O–Li 1.98, H–Li 2.00 | 0.56 | 0.35 | yes |
| split | split | −589.0429 | −570.6427 | −3.098 | O–H 0.97 | O–Li 1.99, H–Li 1.99 | 0.61 | 0.33 | yes |
| split | split | −588.8873 | −570.6427 | −2.943 | O–H 0.97 | H–Li 1.92, O–Li 1.97 | 0.60 | 0.33 | yes |
| split | split | −588.8862 | −570.6427 | −2.941 | O–H 0.97 | H–Li 1.92, O–Li 1.96 | 0.60 | 0.31 | yes |
| split | split | −588.7049 | −570.6427 | −2.760 | O–H 0.96 | O–Li 1.86, H–Li 1.98 | 0.69 | 0.65 | yes |
| whole | whole | −586.6260 | −570.6427 | −0.681 | O–H 0.97, O–H 0.97 | O–Li 2.04, H–Li 2.56 | 1.75 | 0.22 | yes |
| whole | whole | −586.6164 | −570.6427 | −0.672 | O–H 0.97, O–H 0.98 | O–Li 2.05, H–Li 2.51 | 1.77 | 0.21 | yes |
| whole | whole | −586.6145 | −570.6427 | −0.670 | O–H 0.97, O–H 0.98 | O–Li 2.04, H–Li 2.52 | 1.73 | 0.28 | yes |
| whole | whole | −586.6118 | −570.6427 | −0.667 | O–H 0.97, O–H 0.98 | O–Li 2.04, H–Li 2.52 | 1.74 | 0.22 | yes |
| whole | whole | −586.6113 | −570.6427 | −0.667 | O–H 0.97, O–H 0.99 | O–Li 2.04, H–Li 2.43 | 1.65 | 0.18 | yes |
| whole | whole | −586.4667 | −570.6427 | −0.522 | O–H 0.97, O–H 0.97 | O–Li 1.97, H–Li 2.50 | 1.99 | 0.37 | yes |
| whole | whole | −586.4634 | −570.6427 | −0.519 | O–H 0.97, O–H 0.97 | O–Li 1.97, H–Li 2.49 | 2.13 | 0.34 | yes |

### CO₂

| Started | Ended | Energy (eV) | E_slab (eV) | Adsorption energy (eV) | Its bonds (Å) | Closest contacts (Å) | Height (Å) | Face's largest move (Å) | Counts |
| --- | --- | --- | --- | --- | --- | --- | --- | --- | --- |
| whole | whole | −598.0141 | −570.6427 | −2.614 | C–O 1.27, C–O 1.33 | O–Li 1.82, C–Li 2.03 | 0.02 | 0.77 | yes, though still falling |
| whole | whole | −597.9984 | −570.6427 | −2.599 | C–O 1.27, C–O 1.33 | O–Li 1.81, C–Li 2.03 | 0.01 | 0.77 | yes |
| whole | whole | −595.6438 | −570.6427 | −0.244 | C–O 1.16, C–O 1.17 | O–Li 2.11, C–Li 2.94 | 2.76 | 0.28 | yes |
| whole | whole | −595.6428 | −570.6427 | −0.243 | C–O 1.16, C–O 1.17 | O–Li 2.10, C–Li 2.90 | 2.64 | 0.22 | yes |
| whole | whole | −595.6343 | −570.6427 | −0.235 | C–O 1.16, C–O 1.17 | O–Li 2.11, C–Li 2.92 | 2.70 | 0.26 | yes |
| whole | whole | −595.6329 | −570.6427 | −0.233 | C–O 1.16, C–O 1.17 | O–Li 2.10, C–Li 2.97 | 2.86 | 0.21 | yes |
| whole | whole | −595.6274 | −570.6427 | −0.228 | C–O 1.16, C–O 1.17 | O–Li 2.11, C–Li 2.93 | 2.52 | 0.29 | yes |

### CO

| Started | Ended | Energy (eV) | E_slab (eV) | Adsorption energy (eV) | Its bonds (Å) | Closest contacts (Å) | Height (Å) | Face's largest move (Å) | Counts |
| --- | --- | --- | --- | --- | --- | --- | --- | --- | --- |
| whole | whole | −588.1750 | −570.6427 | −1.493 | O–C 1.38 | C–Li 1.90, O–Li 1.93 | −0.50 | 0.75 | yes |
| whole | whole | −587.5275 | −570.6427 | −0.845 | O–C 1.24 | O–Li 1.91, C–Li 1.93 | 0.93 | 0.26 | yes, though still falling |
| whole | whole | −587.2766 | −570.6427 | −0.594 | O–C 1.16 | C–Li 2.00, O–Li 2.97 | 1.87 | 0.25 | yes |
| whole | whole | −587.2747 | −570.6427 | −0.592 | O–C 1.15 | C–Li 2.00, O–Li 3.15 | 2.12 | 0.23 | yes |
| whole | whole | −587.2706 | −570.6427 | −0.588 | O–C 1.17 | C–Li 1.97, O–Li 2.39 | 1.67 | 0.23 | yes |
| whole | whole | −587.2681 | −570.6427 | −0.586 | O–C 1.15 | C–Li 2.01, O–Li 3.15 | 2.08 | 0.35 | yes |
| whole | whole | −587.2648 | −570.6427 | −0.583 | O–C 1.17 | C–Li 1.98, O–Li 2.46 | 1.72 | 0.22 | yes |

### NH₃

| Started | Ended | Energy (eV) | E_slab (eV) | Adsorption energy (eV) | Its bonds (Å) | Closest contacts (Å) | Height (Å) | Face's largest move (Å) | Counts |
| --- | --- | --- | --- | --- | --- | --- | --- | --- | --- |
| whole | whole | −592.0805 | −570.6427 | −0.661 | N–H 1.01, N–H 1.01, N–H 1.02 | N–Li 2.08, H–Li 2.61 | 2.37 | 0.40 | yes |
| whole | whole | −592.0781 | −570.6427 | −0.659 | N–H 1.01, N–H 1.01, N–H 1.02 | N–Li 2.08, H–Li 2.62 | 2.36 | 0.39 | yes |
| whole | whole | −592.0773 | −570.6427 | −0.658 | N–H 1.01, N–H 1.01, N–H 1.02 | N–Li 2.08, H–Li 2.61 | 2.32 | 0.31 | yes |
| whole | whole | −592.0750 | −570.6427 | −0.655 | N–H 1.01, N–H 1.01, N–H 1.02 | N–Li 2.08, H–Li 2.60 | 2.36 | 0.45 | yes |
| whole | whole | −592.0743 | −570.6427 | −0.655 | N–H 1.01, N–H 1.01, N–H 1.01 | N–Li 2.08, H–Li 2.61 | 2.33 | 0.35 | yes |
| whole | whole | −592.0601 | −570.6427 | −0.641 | N–H 1.01, N–H 1.02, N–H 1.02 | N–Li 2.08, H–Li 2.62 | 2.29 | 0.29 | yes |
| whole | whole | −591.6215 | −570.6427 | −0.202 | N–H 1.01, N–H 1.01, N–H 1.01 | H–Li 2.39, N–Li 2.47 | 2.24 | 0.21 | yes |

For the most strongly bound try, H₂O, split, E = −589.0502 − (−570.6427) − (−15.3019) = −3.106 eV. The whole search took 10 minutes on a machine with 60 CPU cores.

## Result

| Molecule | PET-MAD (eV) | Closest contacts (Å) |
| --- | --- | --- |
| H₂O, split | −3.11 | O–Li 1.98, H–Li 2.00 |
| CO₂ | −2.61 or lower | O–Li 1.82, C–Li 2.03 |
| CO | −1.49 | C–Li 1.90, O–Li 1.93 |
| H₂O | −0.68 | O–Li 2.04, H–Li 2.56 |
| NH₃ | −0.66 | N–Li 2.08, H–Li 2.61 |

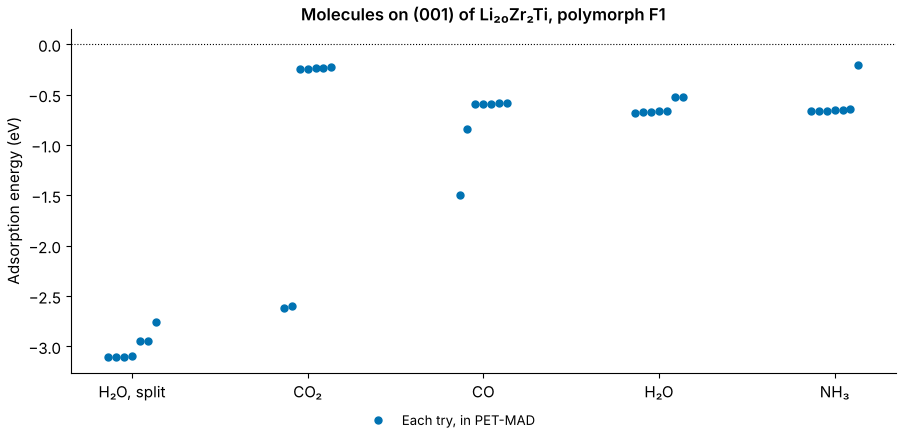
The adsorption energy at the end of each try that counts. Below zero the molecule is bound.

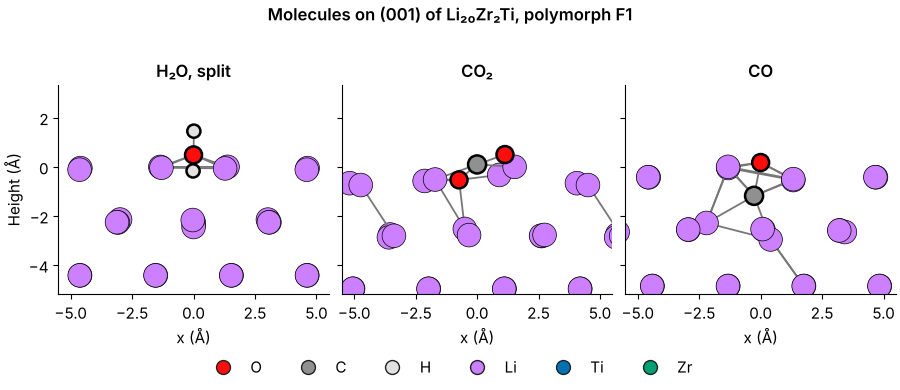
The geometries of the most strongly bound molecules in PET-MAD, seen along y, with a slice of the slab 7.2 Å deep. The molecule's atoms have heavy outlines and are drawn in front, and heights are from the face's outermost atom, which can lie outside the slice.

## Limits

These are static energies at 0 K for one molecule in each cell, with no zero-point energy or entropy. No barrier to splitting was calculated, and a search from random starts can miss the lowest site. Molecules with a spin, such as O₂, were left out, as PET-MAD has none. The lowest try of CO₂ hadn't finished relaxing, so its energy is an upper bound in PET-MAD. No try has a value in DFT, so these have no error bar.

## Warnings and later runs

These are from the report's output for this calculation, and apply here too.

PET-MAD usually overbinds CO₂. On other faces, DFT bound it more weakly in 95% of 257 checks, by a median of 0.15 eV, or 28%.
